# Inelastic neutron scattering: Na3LiGa2Cu3Ag3I12, polymorph S110

The nominal charges in Na3LiGa2Cu3Ag3I12 are Na +1, Li +1, Ga +1, Cu +1, Ag +1 and I -1.

The phonons here are calculated in the learned interatomic potential that was used for the structure search.

A neutron that creates a phonon loses that phonon's energy, so the scattering at each momentum transfer Q maps the spectrum. For one mode of angular frequency ω and eigenvector e, the strength is |Σ b·exp(−Q·U·Q/2)·(Q·e)/√m|²·(n + 1)·ħ/(2ω). Σ runs over the primitive cell's N atoms, b is the natural element's coherent scattering length in pymatgen's table, U the atom's mean square displacement, m its mass and n the mode's occupation. The dynamical matrix is taken at Q with the atoms' positions in its phases, so e already holds the phase factor through which the atoms interfere. S(Q, E) is the sum of the strengths in an energy bin, averaged over the directions of Q, and divided by N and by the bin's width. Modes under 0.1 THz are left out.

## Polymorph S110

The phonons are the learned potential's, from a supercell of 1488 atoms. In each of 40 shells of Q, 0.25 1/Å thick, 100 vectors were drawn at random. The table gives S(Q, E) in thousandths of fm² per meV and atom, averaged over ranges of Q in 1/Å. Empty rows are skipped. Below the optical modes the scattering comes from few of the vectors, and is the least sure. Warming fills the low modes, but its thermal factor also weakens every one-phonon line, so the warm spectrum can lie under the cold one at high energies.

| Energy (meV) | 20 K, Q 0 to 2 | 20 K, Q 2 to 4 | 20 K, Q 4 to 6 | 20 K, Q 6 to 8 | 20 K, Q 8 to 10 | 300 K, Q 2 to 10 |
| --- | --- | --- | --- | --- | --- | --- |
| 0.0 to 0.8 | 0.3 | 34.8 | 37.1 | 63.2 | 100.5 | 220.0 |
| 0.8 to 1.6 | 3.7 | 33.1 | 70.2 | 188.2 | 241.5 | 349.3 |
| 1.6 to 2.4 | 8.1 | 52.2 | 128.6 | 324.8 | 449.4 | 429.8 |
| 2.4 to 3.2 | 15.9 | 154.0 | 413.0 | 736.9 | 1015.7 | 906.0 |
| 3.2 to 3.9 | 13.4 | 175.3 | 437.1 | 722.6 | 1037.3 | 881.1 |
| 3.9 to 4.7 | 11.4 | 131.3 | 323.0 | 583.8 | 789.6 | 625.6 |
| 4.7 to 5.5 | 10.6 | 131.5 | 325.7 | 582.9 | 794.6 | 582.4 |
| 5.5 to 6.3 | 9.0 | 102.8 | 271.0 | 467.6 | 661.4 | 444.1 |
| 6.3 to 7.1 | 6.0 | 54.3 | 129.6 | 235.7 | 337.4 | 202.8 |
| 7.1 to 7.9 | 4.9 | 34.8 | 93.6 | 164.9 | 249.0 | 133.3 |
| 7.9 to 8.7 | 4.5 | 33.3 | 94.5 | 146.1 | 213.8 | 105.5 |
| 8.7 to 9.5 | 5.9 | 38.6 | 99.8 | 167.4 | 234.2 | 106.4 |
| 9.5 to 10.3 | 5.0 | 33.8 | 88.4 | 146.6 | 210.2 | 86.3 |
| 10.3 to 11.1 | 3.8 | 29.1 | 72.2 | 124.3 | 175.8 | 65.6 |
| 11.1 to 11.8 | 3.5 | 29.4 | 65.5 | 112.6 | 173.5 | 60.7 |
| 11.8 to 12.6 | 2.8 | 19.3 | 46.4 | 79.8 | 123.8 | 40.4 |
| 12.6 to 13.4 | 2.8 | 17.6 | 44.8 | 75.5 | 116.3 | 35.5 |
| 13.4 to 14.2 | 3.5 | 17.7 | 44.8 | 78.9 | 120.4 | 35.0 |
| 14.2 to 15.0 | 6.6 | 33.7 | 86.6 | 154.8 | 221.4 | 66.1 |
| 15.0 to 15.8 | 6.5 | 33.1 | 83.9 | 149.5 | 211.7 | 64.4 |
| 15.8 to 16.6 | 9.0 | 45.8 | 116.1 | 204.1 | 287.7 | 84.6 |
| 16.6 to 17.4 | 7.8 | 36.2 | 89.7 | 164.9 | 232.7 | 67.6 |
| 17.4 to 18.2 | 7.0 | 32.2 | 84.0 | 147.4 | 213.1 | 61.7 |
| 18.2 to 19.0 | 4.0 | 20.0 | 54.1 | 79.3 | 113.3 | 35.3 |
| 19.0 to 19.7 | 2.4 | 15.1 | 32.6 | 54.7 | 77.5 | 23.0 |
| 19.7 to 20.5 | 0.8 | 5.0 | 12.8 | 18.5 | 24.0 | 7.6 |
| 20.5 to 21.3 | 1.0 | 6.1 | 12.2 | 23.0 | 29.4 | 8.3 |
| 21.3 to 22.1 | 0.5 | 3.5 | 8.3 | 14.1 | 17.4 | 5.1 |
| 22.1 to 22.9 | 0.5 | 3.4 | 7.1 | 12.6 | 15.5 | 4.4 |
| 22.9 to 23.7 | 0.2 | 0.9 | 2.0 | 2.8 | 3.7 | 0.9 |
| 23.7 to 24.5 | 0.2 | 1.1 | 3.0 | 2.8 | 3.5 | 1.1 |
| 24.5 to 25.3 | 0.4 | 2.5 | 5.9 | 8.1 | 9.2 | 2.5 |
| 25.3 to 26.1 | 0.1 | 0.9 | 2.0 | 3.2 | 3.4 | 0.9 |
| 26.1 to 26.9 | 0.1 | 0.3 | 0.8 | 1.5 | 1.4 | 0.4 |
| 26.9 to 27.6 | 0.1 | 0.5 | 0.6 | 1.2 | 1.5 | 0.3 |
| 27.6 to 28.4 | 0.2 | 2.0 | 4.4 | 7.5 | 7.2 | 1.9 |
| 28.4 to 29.2 | 0.3 | 1.9 | 4.9 | 6.0 | 6.7 | 1.8 |
| 29.2 to 30.0 | 0.2 | 1.4 | 2.7 | 3.8 | 4.4 | 1.1 |
| 30.0 to 30.8 | 0.0 | 0.3 | 0.5 | 0.8 | 1.4 | 0.2 |

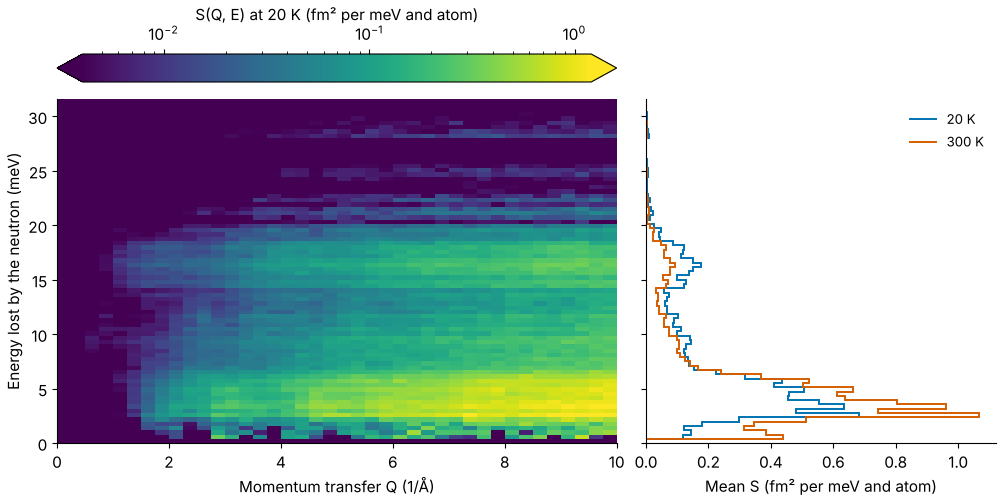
The coherent one-phonon scattering by a powder of S110 at 20 K (left, on a logarithmic scale), and its mean over Q from 2 to 10 1/Å at two temperatures (right). The speckle comes from sampling 100 vectors in each shell of Q.

These are the peaks of the mean spectrum at 20 K. A peak is a bin, 0.39 meV wide, that stands over three combined standard errors above the dip between it and any higher one. The search starts after the first bin that lies wholly above 0.1 THz, and at most the ten highest are listed.

| Energy (meV) | THz | S (fm² per meV and atom) | Standard error of S over ten batches of directions |
| --- | --- | --- | --- |
| 2.6 | 0.62 | 0.6807 | ±0.0143 |
| 3.4 | 0.81 | 0.6333 | ±0.0117 |
| 4.9 | 1.19 | 0.5064 | ±0.0098 |
| 9.3 | 2.24 | 0.1430 | ±0.0031 |
| 10.5 | 2.53 | 0.1132 | ±0.0029 |
| 13.6 | 3.29 | 0.0730 | ±0.0014 |
| 14.8 | 3.58 | 0.1275 | ±0.0023 |
| 16.4 | 3.96 | 0.1764 | ±0.0033 |
| 18.0 | 4.34 | 0.1208 | ±0.0026 |
| 19.5 | 4.73 | 0.0490 | ±0.0010 |

## Limits

As a test, six supercells were drawn from the harmonic phonons' own distribution of displacements, with zero-point motion. This is the rms force that the harmonic constants miss in them, as a share of the whole, at the first of 100, 300 and 600 K where it passes 40%. The test's supercell is smaller than the phonons', and has harmonic constants of its own. A large share need not shift an element's mean frequency much.

| T (K) | All atoms of S110 | Li | Na | Cu | Ga | Ag | I |
| --- | --- | --- | --- | --- | --- | --- | --- |
| 100 | 31% | 47% | 22% | 33% | 29% | 38% | 29% |
| 300 | 46% | 61% | 41% | 47% | 55% | 54% | 42% |

The bars cover the sampling alone. Incoherent scattering, absorption, scattering by several phonons and the modes' widths are left out, as is which Q and E an instrument can reach. For these phonons DFT's structure of S110 was relaxed afresh in the learned potential, which changed it by −0.4% in volume and up to 0.40 Å in an atom's place. The phonons are those of the result, which can differ from the search's structure too. In S110 46% of the rms force at 300 K isn't harmonic, so its values at that temperature and above are rough. For Li in S110 47% of the rms force isn't harmonic at 100 K, so that element's motion is rough from there. No separate long-range electric term is added to the phonons, so the splitting of longitudinal from transverse optical modes is missing at Γ and rough near it.
